# The melt: density, structure, diffusion, conductivity and viscosity: Cs5NaSb2O8, polymorph F1

The nominal charges in Cs5NaSb2O8 are Cs +1, Na +1, Sb +5 and O -2.

Classical molecular dynamics of the melt in a learned interatomic potential, with diffusion from mean squared displacements and viscosity from the Green–Kubo relation. A melt has no memory of a polymorph, so this holds for the composition. The box holds 256 atoms for 82 ps, so the melt cannot part into two liquids or lose a gas as a real one might, and diffusion in so small a box is somewhat too slow. The nuclei are classical, and the potential has no explicit electrons.

A box of 256 atoms was melted at 2120 K and drawn out into a cube. Copies were run at 1.05, 1.2 and 1.35 times 1750 K, from which a slab of polymorph F1 showed signs of melting beside its melt in the runs on the crystal. The melting point may lie well below that. Each settled for 12 ps and was measured for 20 ps at zero pressure, and then ran for 50 ps at its mean volume with a weak thermostat. The time step was 2 fs.

A run is left out if it swelled to over 2.5 times the volume of the crystal at rest, as when something boils off, or if its volume drifted steadily by over 6% from the first three tenths of the measured stretch to the last three. So is any run hotter than one that swelled.

| T (K) | Volume over the crystal's | Drift (%) | Kept |
| --- | --- | --- | --- |
| 1840 | 1.48 ± 0.02 | 2.3 | yes |
| 2100 | 1.58 ± 0.04 | 4.2 | yes |
| 2360 | 1.68 ± 0.04 | -1.8 | yes |

At 2100 K the volume still changed by over 3%, so the values there are rough.

## Density and heat capacity

The enthalpy is measured from the crystal at rest, whose volume is 22.28 Å³ per atom. Errors are from five blocks, and are doubled, since a melt's blocks are correlated. The density is 1.66054 × 66.189/V, where 66.189 is the mean atomic mass.

| T set (K) | T found (K) | Enthalpy (meV/atom) | V (Å³/atom) | Density (g/cm³) |
| --- | --- | --- | --- | --- |
| 1840 | 1873 | 626.7 ± 8.2 | 32.92 ± 0.36 | 3.338 ± 0.037 |
| 2100 | 2073 | 692.6 ± 11.6 | 35.14 ± 0.88 | 3.127 ± 0.078 |
| 2360 | 2359 | 783.1 ± 7.3 | 37.39 ± 1.00 | 2.940 ± 0.079 |

A melt that is still settling, or boiling, shows a drift. These are successive tenths of each measured stretch, as the enthalpy and V.

| Tenth | 1840 K | 2100 K | 2360 K |
| --- | --- | --- | --- |
| 1 | 605.5, 32.39 | 693.2, 34.70 | 768.0, 36.03 |
| 2 | 634.8, 32.33 | 675.0, 34.55 | 775.4, 37.64 |
| 3 | 614.6, 32.55 | 676.9, 34.48 | 783.6, 38.67 |
| 4 | 634.2, 32.94 | 675.8, 34.57 | 799.1, 39.69 |
| 5 | 637.4, 33.42 | 676.5, 33.39 | 812.0, 38.45 |
| 6 | 634.0, 33.46 | 706.9, 34.99 | 769.2, 37.06 |
| 7 | 632.6, 32.62 | 697.9, 36.65 | 765.5, 36.04 |
| 8 | 641.1, 33.55 | 710.5, 36.13 | 792.9, 36.77 |
| 9 | 621.1, 33.53 | 706.0, 36.19 | 774.6, 36.60 |
| 10 | 611.8, 32.45 | 707.3, 35.80 | 791.1, 36.92 |

A straight line's slope is Σ (T − T̄) y / Σ (T − T̄)², with the temperatures found, and its error is from the points' errors or their scatter, whichever is larger. With y = ln V the expansion is 30.84/119331 = 258 ± 62 × 10⁻⁶/K, and with y the enthalpy the heat capacity is 38366/119331 = 0.3215 meV/K per atom, or 3.73 ± 0.26 k.

## Structure

g(r) is the density of one element's atoms at a distance r from another's, over their mean density. It was gathered in steps of 0.05 Å, and is printed in steps of 0.1 Å from the first that isn't empty.

At 1840 K:

| r (Å) | O–O | O–Na | O–Sb | O–Cs | Na–Na | Na–Sb | Na–Cs | Sb–Sb | Sb–Cs | Cs–Cs |
| --- | --- | --- | --- | --- | --- | --- | --- | --- | --- | --- |
| 1.65 | 0 | 0 | 0.11 | 0 | 0 | 0 | 0 | 0 | 0 | 0 |
| 1.75 | 0 | 0.02 | 5.52 | 0 | 0 | 0 | 0 | 0 | 0 | 0 |
| 1.85 | 0 | 0.37 | 24.37 | 0 | 0 | 0 | 0 | 0 | 0 | 0 |
| 1.95 | 0 | 1.29 | 20.42 | 0 | 0 | 0 | 0 | 0 | 0 | 0 |
| 2.05 | 0 | 2.73 | 6.11 | 0 | 0 | 0 | 0 | 0 | 0 | 0 |
| 2.15 | 0 | 4.10 | 1.05 | 0 | 0 | 0 | 0 | 0 | 0 | 0 |
| 2.25 | 0 | 4.26 | 0.14 | 0.02 | 0.08 | 0 | 0 | 0 | 0 | 0 |
| 2.35 | 0 | 3.84 | 0.01 | 0.18 | 0.07 | 0 | 0 | 0 | 0 | 0 |
| 2.45 | 0.03 | 3.20 | 0 | 0.51 | 0.21 | 0 | 0 | 0 | 0 | 0 |
| 2.55 | 0.12 | 2.40 | 0 | 1.01 | 0.32 | 0.18 | 0.01 | 0 | 0 | 0 |
| 2.65 | 0.40 | 2.10 | 0 | 1.65 | 0.66 | 0.46 | 0.04 | 0 | 0 | 0 |
| 2.75 | 1.01 | 1.61 | 0 | 2.03 | 0.67 | 0.97 | 0.10 | 0 | 0 | 0 |
| 2.85 | 1.88 | 1.21 | 0 | 2.16 | 0.51 | 1.87 | 0.26 | 0 | 0.01 | 0 |
| 2.95 | 2.70 | 1.03 | 0 | 2.20 | 1.19 | 2.60 | 0.31 | 0 | 0.02 | 0 |
| 3.05 | 3.21 | 0.89 | 0 | 2.02 | 0.94 | 2.88 | 0.43 | 0 | 0.06 | 0.01 |
| 3.15 | 3.06 | 0.89 | 0.01 | 1.94 | 1.11 | 4.01 | 0.60 | 0 | 0.22 | 0.07 |
| 3.25 | 2.33 | 0.78 | 0 | 1.77 | 1.43 | 3.63 | 0.78 | 0 | 0.53 | 0.17 |
| 3.35 | 1.52 | 0.66 | 0.02 | 1.58 | 1.61 | 3.16 | 0.99 | 0.01 | 0.94 | 0.33 |
| 3.45 | 0.90 | 0.71 | 0.02 | 1.40 | 1.34 | 3.37 | 1.10 | 0 | 1.36 | 0.55 |
| 3.55 | 0.59 | 0.75 | 0.02 | 1.21 | 1.51 | 2.90 | 1.19 | 0.01 | 1.86 | 0.70 |
| 3.65 | 0.47 | 0.75 | 0.03 | 1.09 | 1.45 | 2.85 | 1.28 | 0 | 2.33 | 0.95 |
| 3.75 | 0.44 | 0.74 | 0.06 | 1.01 | 1.41 | 2.90 | 1.48 | 0 | 2.47 | 1.09 |
| 3.85 | 0.48 | 0.84 | 0.07 | 0.98 | 1.24 | 2.87 | 1.38 | 0 | 2.65 | 1.17 |
| 3.95 | 0.52 | 0.82 | 0.13 | 0.92 | 1.43 | 2.01 | 1.48 | 0.01 | 2.58 | 1.25 |
| 4.05 | 0.54 | 0.92 | 0.14 | 0.87 | 1.18 | 1.69 | 1.56 | 0 | 2.56 | 1.37 |
| 4.15 | 0.60 | 0.90 | 0.15 | 0.82 | 1.54 | 1.37 | 1.42 | 0.01 | 2.48 | 1.41 |
| 4.25 | 0.63 | 0.96 | 0.20 | 0.86 | 1.32 | 1.21 | 1.29 | 0 | 2.35 | 1.43 |
| 4.35 | 0.67 | 1.04 | 0.26 | 0.84 | 1.00 | 0.87 | 1.22 | 0.01 | 2.18 | 1.36 |
| 4.45 | 0.66 | 1.15 | 0.33 | 0.81 | 0.89 | 0.69 | 1.21 | 0.03 | 2.14 | 1.39 |
| 4.55 | 0.73 | 1.28 | 0.42 | 0.85 | 0.83 | 0.47 | 1.30 | 0.01 | 1.96 | 1.31 |
| 4.65 | 0.73 | 1.31 | 0.50 | 0.87 | 1.03 | 0.45 | 1.23 | 0.02 | 1.66 | 1.29 |
| 4.75 | 0.76 | 1.33 | 0.62 | 0.90 | 1.04 | 0.40 | 1.09 | 0.04 | 1.46 | 1.23 |
| 4.85 | 0.78 | 1.34 | 0.69 | 0.93 | 0.80 | 0.35 | 1.08 | 0.13 | 1.27 | 1.25 |
| 4.95 | 0.81 | 1.26 | 0.83 | 1.00 | 0.82 | 0.43 | 1.07 | 0.15 | 1.11 | 1.20 |
| 5.05 | 0.80 | 1.23 | 0.89 | 1.04 | 0.76 | 0.31 | 0.99 | 0.22 | 1.02 | 1.13 |
| 5.15 | 0.82 | 1.10 | 0.95 | 1.12 | 0.93 | 0.36 | 1.03 | 0.22 | 0.85 | 1.10 |
| 5.25 | 0.85 | 1.07 | 1.00 | 1.17 | 0.81 | 0.32 | 0.98 | 0.33 | 0.78 | 1.10 |
| 5.35 | 0.90 | 0.97 | 1.05 | 1.20 | 0.81 | 0.33 | 0.91 | 0.38 | 0.66 | 1.02 |
| 5.45 | 0.88 | 0.88 | 1.07 | 1.21 | 0.97 | 0.37 | 0.93 | 0.51 | 0.59 | 1.00 |
| 5.55 | 0.92 | 0.80 | 1.16 | 1.20 | 0.84 | 0.47 | 0.95 | 0.69 | 0.60 | 0.99 |
| 5.65 | 0.96 | 0.78 | 1.16 | 1.18 | 0.77 | 0.45 | 0.93 | 0.79 | 0.58 | 0.93 |
| 5.75 | 0.94 | 0.78 | 1.18 | 1.15 | 0.72 | 0.45 | 0.88 | 0.93 | 0.53 | 0.93 |
| 5.85 | 0.98 | 0.79 | 1.20 | 1.09 | 0.92 | 0.47 | 0.87 | 1.15 | 0.55 | 0.92 |
| 5.95 | 0.97 | 0.82 | 1.21 | 1.06 | 0.97 | 0.43 | 0.91 | 1.28 | 0.54 | 0.91 |

At 2100 K:

| r (Å) | O–O | O–Na | O–Sb | O–Cs | Na–Na | Na–Sb | Na–Cs | Sb–Sb | Sb–Cs | Cs–Cs |
| --- | --- | --- | --- | --- | --- | --- | --- | --- | --- | --- |
| 1.65 | 0 | 0 | 0.19 | 0 | 0 | 0 | 0 | 0 | 0 | 0 |
| 1.75 | 0 | 0.07 | 6.32 | 0 | 0 | 0 | 0 | 0 | 0 | 0 |
| 1.85 | 0 | 0.45 | 24.50 | 0 | 0 | 0 | 0 | 0 | 0 | 0 |
| 1.95 | 0 | 1.48 | 21.19 | 0 | 0 | 0 | 0 | 0 | 0 | 0 |
| 2.05 | 0 | 2.97 | 7.38 | 0 | 0 | 0 | 0 | 0 | 0 | 0 |
| 2.15 | 0 | 4.10 | 1.49 | 0.01 | 0 | 0 | 0 | 0 | 0 | 0 |
| 2.25 | 0 | 4.29 | 0.26 | 0.05 | 0.09 | 0 | 0 | 0 | 0 | 0 |
| 2.35 | 0.01 | 3.84 | 0.04 | 0.24 | 0.17 | 0 | 0 | 0 | 0 | 0 |
| 2.45 | 0.05 | 3.15 | 0.02 | 0.62 | 0.30 | 0.04 | 0 | 0 | 0 | 0 |
| 2.55 | 0.16 | 2.44 | 0 | 1.14 | 0.55 | 0.20 | 0.01 | 0 | 0 | 0 |
| 2.65 | 0.57 | 2.08 | 0.01 | 1.71 | 0.31 | 0.59 | 0.06 | 0 | 0 | 0 |
| 2.75 | 1.11 | 1.59 | 0 | 2.04 | 0.77 | 1.11 | 0.12 | 0 | 0 | 0 |
| 2.85 | 1.97 | 1.38 | 0 | 2.20 | 0.88 | 2.07 | 0.19 | 0 | 0.01 | 0 |
| 2.95 | 2.87 | 1.22 | 0.01 | 2.13 | 0.82 | 3.07 | 0.31 | 0 | 0.02 | 0 |
| 3.05 | 3.23 | 1.00 | 0.01 | 2.00 | 1.30 | 3.33 | 0.56 | 0 | 0.09 | 0.04 |
| 3.15 | 3.08 | 0.94 | 0.01 | 1.83 | 1.30 | 3.57 | 0.68 | 0 | 0.25 | 0.11 |
| 3.25 | 2.42 | 0.82 | 0.01 | 1.62 | 1.82 | 3.30 | 0.66 | 0 | 0.55 | 0.21 |
| 3.35 | 1.65 | 0.82 | 0.01 | 1.54 | 1.79 | 3.41 | 0.95 | 0 | 0.95 | 0.36 |
| 3.45 | 1.02 | 0.85 | 0.03 | 1.37 | 1.95 | 3.68 | 0.87 | 0.01 | 1.59 | 0.53 |
| 3.55 | 0.64 | 0.83 | 0.03 | 1.24 | 2.59 | 2.90 | 1.11 | 0 | 2.05 | 0.70 |
| 3.65 | 0.53 | 0.78 | 0.05 | 1.14 | 1.75 | 2.95 | 1.25 | 0.02 | 2.25 | 0.93 |
| 3.75 | 0.44 | 0.77 | 0.06 | 1.08 | 1.76 | 2.69 | 1.26 | 0.02 | 2.48 | 0.99 |
| 3.85 | 0.48 | 0.83 | 0.08 | 0.94 | 1.52 | 2.47 | 1.37 | 0.01 | 2.51 | 1.18 |
| 3.95 | 0.47 | 0.90 | 0.11 | 0.92 | 1.63 | 2.13 | 1.36 | 0.01 | 2.53 | 1.25 |
| 4.05 | 0.54 | 0.95 | 0.13 | 0.88 | 1.53 | 2.02 | 1.46 | 0 | 2.57 | 1.28 |
| 4.15 | 0.59 | 1.06 | 0.17 | 0.89 | 1.15 | 1.58 | 1.41 | 0.02 | 2.44 | 1.26 |
| 4.25 | 0.59 | 0.96 | 0.20 | 0.83 | 1.39 | 1.22 | 1.33 | 0.03 | 2.29 | 1.36 |
| 4.35 | 0.63 | 1.07 | 0.25 | 0.86 | 1.21 | 0.92 | 1.34 | 0.01 | 2.18 | 1.27 |
| 4.45 | 0.64 | 1.12 | 0.34 | 0.86 | 1.13 | 0.73 | 1.32 | 0.03 | 2.05 | 1.28 |
| 4.55 | 0.67 | 1.28 | 0.40 | 0.85 | 0.95 | 0.57 | 1.08 | 0.05 | 1.95 | 1.28 |
| 4.65 | 0.69 | 1.31 | 0.52 | 0.89 | 0.97 | 0.55 | 1.13 | 0.04 | 1.65 | 1.25 |
| 4.75 | 0.72 | 1.32 | 0.58 | 0.91 | 0.93 | 0.45 | 1.14 | 0.10 | 1.42 | 1.23 |
| 4.85 | 0.75 | 1.35 | 0.64 | 0.95 | 0.99 | 0.46 | 1.20 | 0.12 | 1.28 | 1.24 |
| 4.95 | 0.77 | 1.26 | 0.76 | 1.03 | 1.06 | 0.37 | 1.06 | 0.15 | 1.11 | 1.16 |
| 5.05 | 0.79 | 1.22 | 0.81 | 1.06 | 0.72 | 0.42 | 1.06 | 0.24 | 0.95 | 1.12 |
| 5.15 | 0.83 | 1.16 | 0.88 | 1.13 | 0.94 | 0.31 | 1.00 | 0.21 | 0.86 | 1.13 |
| 5.25 | 0.85 | 1.07 | 0.98 | 1.19 | 1.32 | 0.33 | 1.06 | 0.33 | 0.78 | 1.11 |
| 5.35 | 0.85 | 0.97 | 1.01 | 1.21 | 0.81 | 0.42 | 0.96 | 0.33 | 0.74 | 1.08 |
| 5.45 | 0.87 | 0.90 | 1.10 | 1.21 | 0.90 | 0.47 | 0.96 | 0.50 | 0.64 | 1.02 |
| 5.55 | 0.92 | 0.87 | 1.06 | 1.22 | 0.73 | 0.38 | 0.90 | 0.69 | 0.66 | 1.03 |
| 5.65 | 0.91 | 0.77 | 1.11 | 1.17 | 0.98 | 0.43 | 0.98 | 0.70 | 0.62 | 1.00 |
| 5.75 | 0.94 | 0.82 | 1.13 | 1.13 | 1.09 | 0.48 | 0.92 | 0.94 | 0.57 | 0.93 |
| 5.85 | 0.99 | 0.80 | 1.14 | 1.10 | 1.31 | 0.60 | 0.88 | 1.05 | 0.56 | 0.93 |
| 5.95 | 0.98 | 0.79 | 1.15 | 1.05 | 0.95 | 0.52 | 1.00 | 1.11 | 0.57 | 0.93 |

At 2360 K:

| r (Å) | O–O | O–Na | O–Sb | O–Cs | Na–Na | Na–Sb | Na–Cs | Sb–Sb | Sb–Cs | Cs–Cs |
| --- | --- | --- | --- | --- | --- | --- | --- | --- | --- | --- |
| 1.65 | 0 | 0.01 | 0.31 | 0 | 0 | 0 | 0 | 0 | 0 | 0 |
| 1.75 | 0 | 0.11 | 7.39 | 0 | 0 | 0 | 0 | 0 | 0 | 0 |
| 1.85 | 0 | 0.60 | 24.12 | 0 | 0 | 0 | 0 | 0 | 0 | 0 |
| 1.95 | 0 | 1.71 | 21.58 | 0 | 0 | 0 | 0 | 0 | 0 | 0 |
| 2.05 | 0 | 3.21 | 8.68 | 0 | 0.23 | 0 | 0 | 0 | 0 | 0 |
| 2.15 | 0 | 4.07 | 2.25 | 0.02 | 0 | 0 | 0 | 0 | 0 | 0 |
| 2.25 | 0 | 4.17 | 0.44 | 0.09 | 0.09 | 0 | 0 | 0 | 0 | 0 |
| 2.35 | 0.02 | 3.51 | 0.11 | 0.32 | 0.25 | 0 | 0 | 0 | 0 | 0 |
| 2.45 | 0.08 | 3.14 | 0.02 | 0.77 | 0.24 | 0.12 | 0.02 | 0 | 0 | 0 |
| 2.55 | 0.26 | 2.58 | 0 | 1.28 | 0.51 | 0.29 | 0.01 | 0 | 0 | 0 |
| 2.65 | 0.64 | 2.24 | 0 | 1.70 | 0.48 | 0.72 | 0.08 | 0 | 0 | 0 |
| 2.75 | 1.29 | 1.64 | 0 | 2.03 | 0.94 | 1.37 | 0.21 | 0 | 0 | 0 |
| 2.85 | 2.08 | 1.35 | 0 | 2.25 | 0.82 | 2.12 | 0.35 | 0 | 0.01 | 0 |
| 2.95 | 2.76 | 1.24 | 0.01 | 2.02 | 0.99 | 2.62 | 0.28 | 0 | 0.07 | 0.02 |
| 3.05 | 3.22 | 1.10 | 0.01 | 1.93 | 1.13 | 3.73 | 0.41 | 0 | 0.15 | 0.03 |
| 3.15 | 3.09 | 0.90 | 0.01 | 1.86 | 1.49 | 3.65 | 0.65 | 0 | 0.30 | 0.12 |
| 3.25 | 2.53 | 0.83 | 0.01 | 1.66 | 1.71 | 3.49 | 0.75 | 0 | 0.60 | 0.23 |
| 3.35 | 1.81 | 0.82 | 0.02 | 1.54 | 1.23 | 3.45 | 0.87 | 0 | 1.10 | 0.38 |
| 3.45 | 1.15 | 0.80 | 0.03 | 1.32 | 1.43 | 3.34 | 0.97 | 0 | 1.48 | 0.56 |
| 3.55 | 0.78 | 0.76 | 0.03 | 1.24 | 1.70 | 2.92 | 1.18 | 0.01 | 1.90 | 0.70 |
| 3.65 | 0.55 | 0.73 | 0.05 | 1.12 | 1.60 | 2.80 | 1.17 | 0 | 2.33 | 0.84 |
| 3.75 | 0.45 | 0.83 | 0.06 | 1.08 | 1.05 | 2.84 | 1.22 | 0 | 2.54 | 1.01 |
| 3.85 | 0.46 | 0.90 | 0.07 | 0.97 | 1.28 | 2.57 | 1.29 | 0 | 2.54 | 1.15 |
| 3.95 | 0.47 | 0.89 | 0.13 | 0.97 | 1.77 | 2.06 | 1.27 | 0.01 | 2.47 | 1.25 |
| 4.05 | 0.48 | 0.95 | 0.12 | 0.89 | 1.28 | 1.79 | 1.38 | 0 | 2.46 | 1.19 |
| 4.15 | 0.53 | 1.01 | 0.20 | 0.84 | 1.49 | 1.68 | 1.32 | 0.01 | 2.46 | 1.26 |
| 4.25 | 0.59 | 1.11 | 0.20 | 0.89 | 1.32 | 1.19 | 1.21 | 0.03 | 2.41 | 1.34 |
| 4.35 | 0.59 | 1.13 | 0.25 | 0.89 | 1.00 | 0.98 | 1.25 | 0.05 | 2.26 | 1.26 |
| 4.45 | 0.64 | 1.21 | 0.32 | 0.86 | 1.54 | 0.84 | 1.23 | 0.05 | 2.05 | 1.25 |
| 4.55 | 0.66 | 1.22 | 0.41 | 0.92 | 1.22 | 0.59 | 1.15 | 0.05 | 1.79 | 1.26 |
| 4.65 | 0.69 | 1.25 | 0.48 | 0.93 | 1.32 | 0.61 | 1.20 | 0.07 | 1.70 | 1.32 |
| 4.75 | 0.71 | 1.31 | 0.57 | 0.95 | 1.08 | 0.44 | 1.17 | 0.08 | 1.47 | 1.19 |
| 4.85 | 0.75 | 1.38 | 0.62 | 0.98 | 0.97 | 0.42 | 1.19 | 0.13 | 1.27 | 1.17 |
| 4.95 | 0.75 | 1.30 | 0.68 | 1.04 | 1.11 | 0.36 | 1.07 | 0.14 | 1.16 | 1.18 |
| 5.05 | 0.77 | 1.23 | 0.78 | 1.09 | 1.12 | 0.35 | 1.14 | 0.19 | 1.02 | 1.15 |
| 5.15 | 0.79 | 1.17 | 0.80 | 1.12 | 0.86 | 0.38 | 1.04 | 0.27 | 0.89 | 1.13 |
| 5.25 | 0.82 | 1.08 | 0.89 | 1.18 | 0.91 | 0.33 | 1.00 | 0.34 | 0.81 | 1.07 |
| 5.35 | 0.83 | 1.04 | 0.94 | 1.22 | 1.08 | 0.43 | 1.08 | 0.37 | 0.72 | 1.06 |
| 5.45 | 0.86 | 0.91 | 1.02 | 1.24 | 0.98 | 0.43 | 0.99 | 0.49 | 0.67 | 1.08 |
| 5.55 | 0.89 | 0.84 | 1.03 | 1.21 | 1.14 | 0.40 | 0.97 | 0.55 | 0.67 | 0.98 |
| 5.65 | 0.91 | 0.82 | 1.10 | 1.17 | 1.07 | 0.44 | 0.91 | 0.72 | 0.65 | 1.00 |
| 5.75 | 0.94 | 0.78 | 1.10 | 1.16 | 0.91 | 0.56 | 0.98 | 0.91 | 0.64 | 0.97 |
| 5.85 | 0.96 | 0.77 | 1.09 | 1.08 | 1.07 | 0.55 | 0.99 | 0.98 | 0.63 | 0.96 |
| 5.95 | 0.98 | 0.77 | 1.16 | 1.04 | 0.97 | 0.53 | 0.93 | 1.02 | 0.63 | 0.96 |

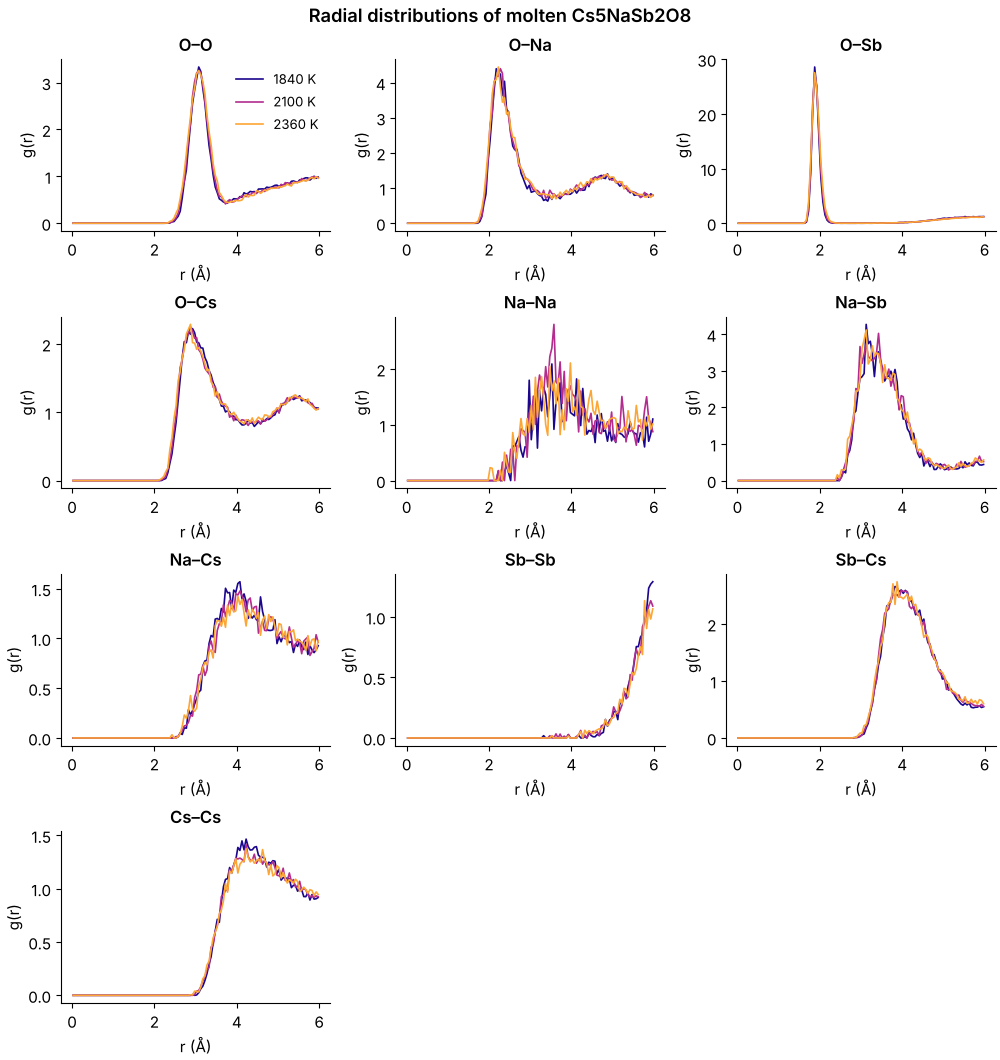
The radial distribution of each pair of elements in molten Cs5NaSb2O8, at 1840, 2100 and 2360 K.

The number of neighbours is the integral of 4πr²ρ g(r) out to the minimum after the first peak, on the finer steps. A peak under 0.8 doesn't count, and a pair is left out unless g(r), smoothed, then falls to under 1 and under 0.6 of the peak within the range gathered.

| T (K) | Pair | Peak (Å) | Height | Minimum (Å) | Of the second round the first | Of the first round the second |
| --- | --- | --- | --- | --- | --- | --- |
| 1840 | O–O | 3.08 | 3.3 | 3.75 | 3.43 | 3.43 |
| 2100 | O–O | 3.08 | 3.3 | 3.80 | 3.45 | 3.45 |
| 2360 | O–O | 3.08 | 3.3 | 3.85 | 3.46 | 3.46 |
| 1840 | O–Na | 2.18 | 4.4 | 3.40 | 0.46 | 3.68 |
| 2100 | O–Na | 2.27 | 4.4 | 3.75 | 0.53 | 4.25 |
| 2360 | O–Na | 2.23 | 4.4 | 3.60 | 0.47 | 3.76 |
| 1840 | O–Sb | 1.88 | 28.6 | 2.80 | 1.00 | 4.00 |
| 2100 | O–Sb | 1.88 | 27.4 | 2.80 | 1.00 | 4.00 |
| 2360 | O–Sb | 1.88 | 27.6 | 2.85 | 1.00 | 4.00 |
| 1840 | O–Cs | 2.93 | 2.2 | 4.45 | 3.65 | 5.84 |
| 2100 | O–Cs | 2.88 | 2.3 | 4.30 | 3.16 | 5.06 |
| 2360 | O–Cs | 2.88 | 2.3 | 4.20 | 2.84 | 4.54 |
| 1840 | Na–Na | 3.53 | 2.1 | 5.00 | 0.96 | 0.96 |
| 2100 | Na–Na | 3.58 | 2.8 | 5.60 | 1.39 | 1.39 |
| 1840 | Na–Sb | 3.12 | 4.3 | 5.30 | 2.84 | 1.42 |
| 2100 | Na–Sb | 3.43 | 4.0 | 5.20 | 2.73 | 1.37 |
| 2360 | Na–Sb | 3.12 | 4.1 | 5.25 | 2.61 | 1.30 |
| 1840 | Na–Cs | 4.08 | 1.6 | 5.85 | 7.53 | 1.51 |
| 1840 | Sb–Cs | 3.83 | 2.7 | 5.80 | 8.85 | 3.54 |
| 2360 | Sb–Cs | 3.88 | 2.7 | 5.85 | 8.07 | 3.23 |

## Diffusion

The mean squared displacement of O, in Å²:

| Time (ps) | 1840 K | 2100 K | 2360 K |
| --- | --- | --- | --- |
| 0.1 | 0.78 | 0.90 | 1.03 |
| 0.2 | 1.85 | 2.18 | 2.51 |
| 0.3 | 2.70 | 3.24 | 3.76 |
| 0.4 | 3.46 | 4.16 | 4.85 |
| 0.7 | 5.36 | 6.45 | 7.54 |
| 1.2 | 7.67 | 9.37 | 10.86 |
| 1.9 | 9.85 | 12.43 | 14.40 |
| 3.1 | 12.44 | 16.65 | 19.35 |
| 5.0 | 15.62 | 22.29 | 26.21 |
| 7.5 | 19.49 | 29.62 | 35.49 |
| 10.0 | 23.45 | 37.05 | 44.56 |
| 12.5 | 27.69 | 43.94 | 53.49 |
| 15.0 | 31.40 | 51.93 | 61.50 |
| 17.5 | 34.53 | 59.78 | 70.19 |
| 20.0 | 39.71 | 66.89 | 79.38 |

The mean squared displacement of Na, in Å²:

| Time (ps) | 1840 K | 2100 K | 2360 K |
| --- | --- | --- | --- |
| 0.1 | 1.03 | 1.19 | 1.42 |
| 0.2 | 1.82 | 2.19 | 2.72 |
| 0.3 | 2.34 | 2.85 | 3.58 |
| 0.4 | 2.96 | 3.59 | 4.57 |
| 0.7 | 4.63 | 5.72 | 7.57 |
| 1.2 | 7.25 | 9.16 | 12.22 |
| 1.9 | 10.95 | 13.73 | 18.61 |
| 3.1 | 17.01 | 21.86 | 29.33 |
| 5.0 | 28.22 | 34.01 | 44.59 |
| 7.5 | 42.49 | 49.21 | 65.20 |
| 10.0 | 57.96 | 66.94 | 86.95 |
| 12.5 | 72.42 | 84.18 | 110.14 |
| 15.0 | 85.51 | 103.25 | 131.31 |
| 17.5 | 98.60 | 121.33 | 149.33 |
| 20.0 | 118.80 | 136.70 | 165.64 |

The mean squared displacement of Sb, in Å²:

| Time (ps) | 1840 K | 2100 K | 2360 K |
| --- | --- | --- | --- |
| 0.1 | 0.21 | 0.24 | 0.28 |
| 0.2 | 0.58 | 0.69 | 0.79 |
| 0.3 | 0.91 | 1.10 | 1.30 |
| 0.4 | 1.20 | 1.48 | 1.77 |
| 0.7 | 1.94 | 2.54 | 3.09 |
| 1.2 | 2.93 | 4.10 | 5.14 |
| 1.9 | 4.09 | 6.15 | 7.78 |
| 3.1 | 5.83 | 9.60 | 12.18 |
| 5.0 | 8.53 | 15.06 | 18.92 |
| 7.5 | 12.30 | 22.22 | 28.19 |
| 10.0 | 16.33 | 29.63 | 37.22 |
| 12.5 | 20.44 | 36.57 | 46.19 |
| 15.0 | 24.12 | 44.51 | 54.38 |
| 17.5 | 27.41 | 52.22 | 62.74 |
| 20.0 | 32.23 | 59.26 | 72.09 |

The mean squared displacement of Cs, in Å²:

| Time (ps) | 1840 K | 2100 K | 2360 K |
| --- | --- | --- | --- |
| 0.1 | 0.31 | 0.35 | 0.39 |
| 0.2 | 0.99 | 1.13 | 1.29 |
| 0.3 | 1.75 | 2.02 | 2.35 |
| 0.4 | 2.46 | 2.90 | 3.41 |
| 0.7 | 4.33 | 5.32 | 6.49 |
| 1.2 | 7.17 | 9.18 | 11.54 |
| 1.9 | 10.96 | 14.39 | 18.61 |
| 3.1 | 17.10 | 23.16 | 30.42 |
| 5.0 | 26.82 | 36.81 | 48.94 |
| 7.5 | 39.89 | 54.99 | 73.21 |
| 10.0 | 53.44 | 73.01 | 98.45 |
| 12.5 | 67.48 | 90.36 | 124.08 |
| 15.0 | 82.21 | 109.01 | 150.19 |
| 17.5 | 95.62 | 127.20 | 175.64 |
| 20.0 | 108.41 | 147.69 | 202.90 |

D is a sixth of the slope between a tenth and four tenths of the run, with an error from resampling the atoms. The table has it in 10⁻⁵ cm²/s, which is a tenth of an Å²/ps.

| Element | 1840 K | 2100 K | 2360 K |
| --- | --- | --- | --- |
| O | 2.63 ± 0.20 | 4.98 ± 0.36 | 5.85 ± 0.37 |
| Na | 9.80 ± 1.81 | 11.63 ± 2.06 | 13.71 ± 1.89 |
| Sb | 2.60 ± 0.40 | 4.94 ± 0.68 | 5.85 ± 0.73 |
| Cs | 9.17 ± 0.64 | 12.22 ± 0.85 | 17.11 ± 1.24 |

## Ionic conductivity

If the ions moved independently with their nominal charges, σ would be Σ N q² D / (V kT), which is 16.02 S/cm when q is in e, D in Å²/ps, V in Å³ and kT in eV. At 1840 K that is 16.02 × (128 × 2² × 0.2627 + 16 × 1² × 0.9797 + 32 × 5² × 0.2597 + 80 × 1² × 0.9167)/(8429 × 0.1586) = 5.17 S/cm. Ions that are bound in a complex move together and carry less. So the second value uses the growth of the squared total dipole, Σ q r, between 1 and 3 ps, in the place of 6 t Σ N q² D. Its error is from five blocks.

| T (K) | Independent (S/cm) | Dipole's growth over 6 t V (e²/Å ps) | Together (S/cm) |
| --- | --- | --- | --- |
| 1840 | 5.17 ± 0.41 | 1.55e-2 ± 2.22e-3 | 1.56 ± 0.22 |
| 2100 | 7.54 ± 0.57 | 2.42e-2 ± 3.88e-3 | 2.14 ± 0.34 |
| 2360 | 7.63 ± 0.51 | 2.72e-2 ± 3.54e-3 | 2.14 ± 0.28 |

## Viscosity

The viscosity is V/kT times the integral of a shear stress's correlation with itself. Five independent shear stresses were followed, each in two halves of the run, and the error is the standard error of those ten. The table has the integral in mPa s against its upper limit.

| Limit (ps) | 1840 K | 2100 K | 2360 K |
| --- | --- | --- | --- |
| 0.2 | 0.75 ± 0.04 | 0.68 ± 0.04 | 0.56 ± 0.05 |
| 0.4 | 0.96 ± 0.06 | 0.85 ± 0.07 | 0.69 ± 0.08 |
| 0.6 | 1.08 ± 0.09 | 0.93 ± 0.10 | 0.75 ± 0.10 |
| 0.8 | 1.15 ± 0.12 | 0.98 ± 0.12 | 0.81 ± 0.11 |
| 1.0 | 1.19 ± 0.14 | 1.01 ± 0.13 | 0.81 ± 0.11 |
| 1.2 | 1.24 ± 0.17 | 1.03 ± 0.14 | 0.81 ± 0.12 |
| 1.4 | 1.27 ± 0.19 | 1.06 ± 0.16 | 0.82 ± 0.14 |
| 1.6 | 1.28 ± 0.19 | 1.10 ± 0.17 | 0.88 ± 0.15 |
| 1.8 | 1.32 ± 0.21 | 1.12 ± 0.18 | 0.92 ± 0.16 |
| 2.0 | 1.31 ± 0.20 | 1.15 ± 0.19 | 0.93 ± 0.18 |
| 2.2 | 1.31 ± 0.20 | 1.09 ± 0.19 | 0.96 ± 0.20 |
| 2.4 | 1.34 ± 0.21 | 1.06 ± 0.20 | 1.00 ± 0.22 |
| 2.6 | 1.35 ± 0.22 | 1.02 ± 0.20 | 1.02 ± 0.24 |
| 2.8 | 1.39 ± 0.24 | 0.99 ± 0.21 | 1.06 ± 0.25 |
| 3.0 | 1.39 ± 0.28 | 0.97 ± 0.22 | 1.10 ± 0.27 |
| 3.2 | 1.38 ± 0.29 | 0.95 ± 0.24 | 1.11 ± 0.29 |
| 3.4 | 1.37 ± 0.32 | 0.95 ± 0.26 | 1.11 ± 0.30 |
| 3.6 | 1.34 ± 0.35 | 0.97 ± 0.28 | 1.11 ± 0.30 |
| 3.8 | 1.31 ± 0.36 | 0.97 ± 0.31 | 1.15 ± 0.32 |
| 4.0 | 1.32 ± 0.36 | 0.96 ± 0.32 | 1.19 ± 0.33 |

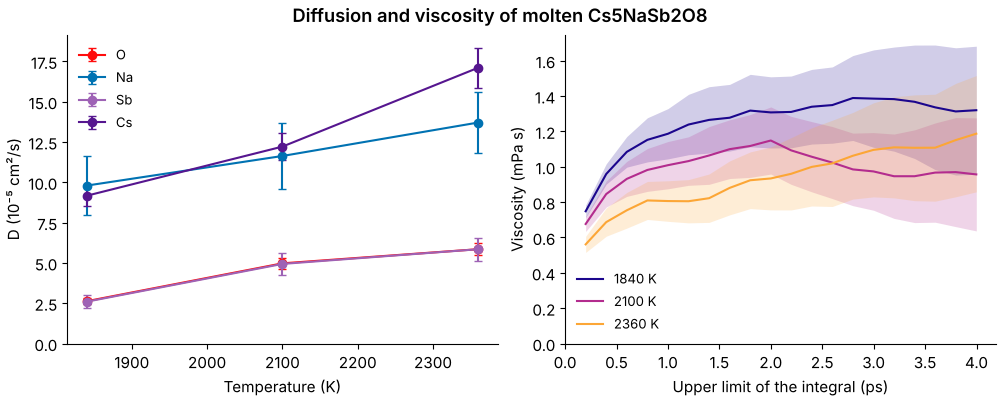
Each element's diffusion coefficient in molten Cs5NaSb2O8 against temperature (left), and the Green–Kubo integral of its shear stress with its standard error (right). Its noise grows with the limit, so a viscosity is read from the first stretch that rises by under 15%, if there is one, and leaves out any later drift.

Noise grows with the limit, so the value taken is the mean over the first stretch, from 0.6, 1, 1.4 or 2 ps to twice that, in which the integral rises by under 15%. Half that stretch's change is added to its error in quadrature. Failing such a stretch the last is used, and gives only a lower limit if the rise is larger than the error. At 1840 K it is 1.17 ± 0.15 mPa s, from 0.6 to 1.2 ps. At 2100 K it is 0.99 ± 0.13 mPa s, from 0.6 to 1.2 ps. At 2360 K it is 0.79 ± 0.11 mPa s, from 0.6 to 1.2 ps.

In the runs of the melt the potential warned, for 1% of the configurations, that two atoms were unusually close.
